# Powder patterns and thermal motion: Ru5W3O20, polymorph F3

DFT here is VASP in r²SCAN+rVV10.

The nominal charges in Ru5W3O20 are Ru +5, W +5 and O -2.

The phonons here are calculated in the learned interatomic potential that was used for the structure search.

A powder pattern is how a laboratory would recognise the phase. The lines' places follow from the cell by Bragg's law, λ = 2d sin θ, and their strengths from the structure factor F = Σ f·exp(−2π² g·U·g)·exp(2πi g·r), summed over the atoms. Here g is the reciprocal vector of length 1/d, r an atom's place, U its tensor of mean square displacements, and f its scattering strength. For X-rays f starts at the atomic number and falls with sin θ/λ, and for neutrons it's a fixed length, which doesn't grow with the atomic number. Both come from standard tables for neutral, natural atoms. The wavelength is set to λ = 1.5406 Å (copper Kα₁) throughout.

Polymorph F3's values are those of ordering F3-1 (C2, 28 atoms) alone. It stands for 99% of the weight at 300 K, which is its own and that of any other orderings that weren't calculated and are assigned to it. It is periodic, so disorder among the sites isn't included.

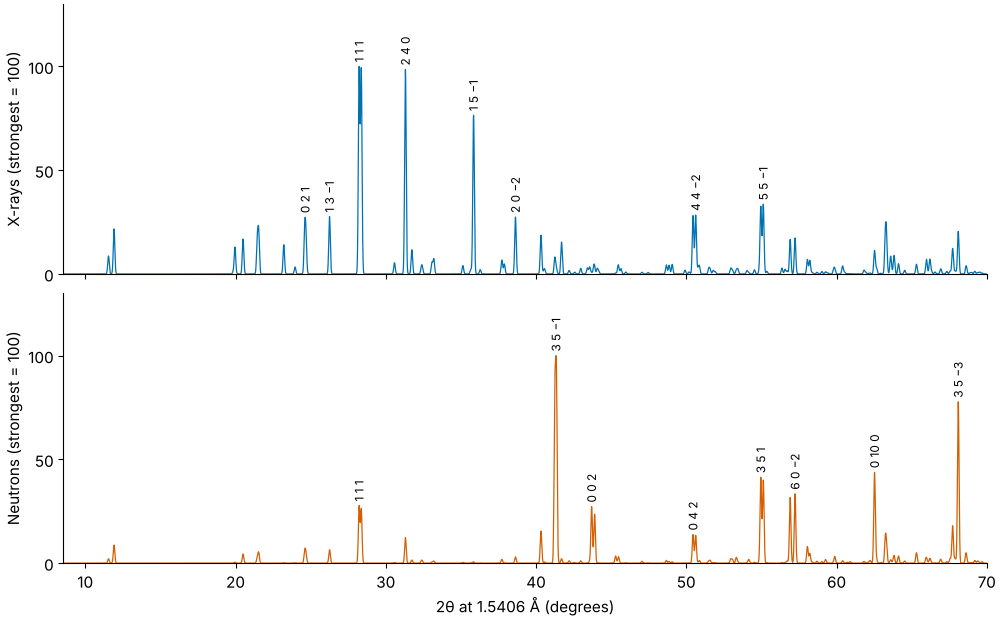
The calculated powder pattern of F3, for X-rays (top) and neutrons (bottom). Lines are given a full width of 0.12°, and some strong peaks are labelled, in the conventional cell of F3, by the reflection that adds the most at their top.

## Polymorph F3

DFT's static cell, in C2, has a = 10.032, b = 14.824 and c = 4.642 Å, with α = 90.0°, β = 117.3° and γ = 90.0°. The thermal strain comes from the learned potential's phonons in twelve strained cells. To first order it is the elastic compliance times Σ E·γ/V, where E is a mode's energy with its zero-point part, γ its Grüneisen tensor and V the volume. At 300 K that gives 0.25%, 0.13% and 0.33% along a, b and c. The cell then has a = 10.058, b = 14.843 and c = 4.658 Å, with α = 90.0°, β = 117.3° and γ = 90.0°, which is 0.7% larger in volume. The fractional coordinates are left as DFT's.

### Thermal motion

An atom of mass m has U = Σ E·e·e*/(m·ω²), averaged over the mesh's wave vectors and summed over the branches, where E is a mode's energy with its zero-point part and e the atom's part of its eigenvector. These come from the learned potential's harmonic phonons, on a mesh of 12×6×8. A finite mesh misses a little of the longest waves' motion. At 300 K the distinct sites have the following, in Å², with B = 8π²U for the mean.

| Element and Wyckoff letter | x | y | z | Least U | Middle | Greatest | Mean U | B |
| --- | --- | --- | --- | --- | --- | --- | --- | --- |
| O c | 0.8910 | 0.3485 | 0.0719 | 0.0032 | 0.0035 | 0.0064 | 0.0044 | 0.35 |
| O c | 0.6522 | 0.2464 | 0.9644 | 0.0032 | 0.0038 | 0.0067 | 0.0046 | 0.36 |
| O c | 0.8646 | 0.2461 | 0.5371 | 0.0034 | 0.0039 | 0.0061 | 0.0045 | 0.35 |
| O c | 0.6272 | 0.0506 | 0.9593 | 0.0033 | 0.0063 | 0.0067 | 0.0054 | 0.43 |
| O c | 0.1301 | 0.0584 | 0.4415 | 0.0033 | 0.0064 | 0.0075 | 0.0057 | 0.45 |
| O c | 0.8682 | 0.4386 | 0.5720 | 0.0034 | 0.0048 | 0.0064 | 0.0049 | 0.39 |
| O c | 0.6140 | 0.1590 | 0.4146 | 0.0033 | 0.0061 | 0.0071 | 0.0055 | 0.43 |
| O c | 0.8864 | 0.1442 | 0.0679 | 0.0032 | 0.0043 | 0.0062 | 0.0046 | 0.36 |
| O c | 0.6278 | 0.4511 | 0.9750 | 0.0035 | 0.0064 | 0.0073 | 0.0057 | 0.45 |
| O c | 0.6141 | 0.3400 | 0.4210 | 0.0030 | 0.0062 | 0.0068 | 0.0053 | 0.42 |
| Ru a | 0.0000 | 0.4526 | 0.0000 | 0.0023 | 0.0026 | 0.0029 | 0.0026 | 0.21 |
| Ru c | 0.7574 | 0.3504 | 0.2733 | 0.0024 | 0.0025 | 0.0026 | 0.0025 | 0.20 |
| Ru b | 0.5000 | 0.2555 | 0.5000 | 0.0022 | 0.0027 | 0.0029 | 0.0026 | 0.20 |
| Ru a | 0.0000 | 0.2474 | 0.0000 | 0.0021 | 0.0022 | 0.0026 | 0.0023 | 0.18 |
| W a | 0.0000 | 0.0305 | 0.0000 | 0.0024 | 0.0033 | 0.0035 | 0.0031 | 0.24 |
| W c | 0.7370 | 0.1362 | 0.2327 | 0.0023 | 0.0030 | 0.0031 | 0.0028 | 0.22 |

| T (K) | Mean U of O | Mean U of Ru | Mean U of W |
| --- | --- | --- | --- |
| 0 | 0.0027 | 0.0008 | 0.0007 |
| 100 | 0.0030 | 0.0011 | 0.0011 |
| 200 | 0.0039 | 0.0018 | 0.0020 |
| 300 | 0.0051 | 0.0025 | 0.0029 |
| 400 | 0.0063 | 0.0033 | 0.0038 |
| 600 | 0.0090 | 0.0048 | 0.0057 |
| 900 | 0.0132 | 0.0072 | 0.0085 |

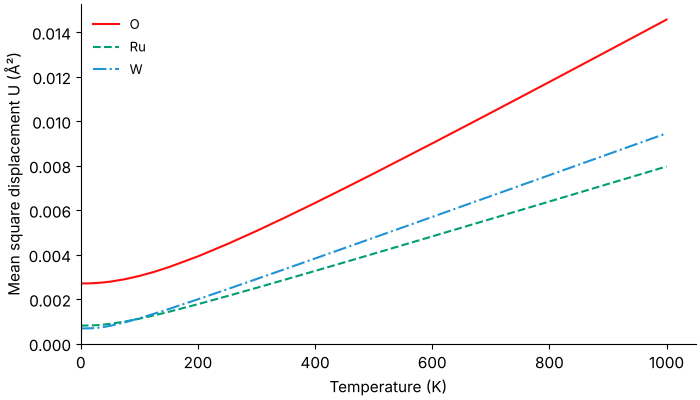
The harmonic mean square displacement along one direction in F3, averaged over directions and over each element's atoms. What remains at 0 K is zero-point motion.

### The strongest X-ray line, worked through

For 2 4 0, d = 2.8549 Å, so 2θ = 31.31° and sin θ/λ = 0.1751 per Å. Each element's sum is over its atoms in the calculated cell of 28, and holds their phases and thermal factors.

| Element | f (electrons) | Sum, real part | Imaginary part |
| --- | --- | --- | --- |
| O | 6.05 | −1.914 | 0.260 |
| Ru | 36.51 | 3.957 | −1.999 |
| W | 64.28 | 2.598 | 1.232 |

Adding f times each sum gives |F| = 300.0 electrons. The line's strength is |F|² times the number of equivalent reflections, 4, times the Lorentz and polarisation factor (1 + cos²2θ)/(sin²θ·cos θ) = 24.7. Neutrons have the same form without the factor 1 + cos²2θ.

### Lines

From 2θ = 3.1° to 70°, 111 distinct reflections reach 1% of the strongest for X-rays or for neutrons. Reflections that overlap are listed apart.

| h k l | d (Å) | 2θ (°) | Equivalents | X-ray F (electrons) | X-ray strength (strongest = 100) | Neutron F (fm) | Neutron strength (strongest = 100) |
| --- | --- | --- | --- | --- | --- | --- | --- |
| 1 1 0 | 7.6571 | 11.55 | 4 | 31.7 | 8.8 | 4.7 | 2.5 |
| 0 2 0 | 7.4214 | 11.92 | 2 | 73.2 | 22.0 | 13.9 | 10.1 |
| 2 0 0 | 4.4692 | 19.85 | 2 | 27.5 | 1.1 | 1.6 | 0.1 |
| 1 1 −1 | 4.4440 | 19.96 | 4 | 67.6 | 13.1 | 3.8 | 0.5 |
| 1 3 0 | 4.3287 | 20.50 | 4 | 79.3 | 17.1 | 11.9 | 5.1 |
| 0 0 1 | 4.1394 | 21.45 | 2 | 113.4 | 15.9 | 13.1 | 2.8 |
| 2 0 −1 | 4.1217 | 21.54 | 2 | 126.0 | 19.4 | 18.8 | 5.8 |
| 2 2 0 | 3.8286 | 23.21 | 4 | 82.6 | 14.3 | 3.0 | 0.3 |
| 0 4 0 | 3.7107 | 23.96 | 2 | 59.0 | 3.4 | 4.1 | 0.2 |
| 0 2 1 | 3.6151 | 24.61 | 4 | 106.3 | 21.0 | 16.2 | 6.6 |
| 2 2 −1 | 3.6033 | 24.69 | 4 | 95.8 | 16.9 | 13.9 | 4.8 |
| 1 3 −1 | 3.3913 | 26.26 | 4 | 131.7 | 28.0 | 18.5 | 7.6 |
| 1 1 1 | 3.1591 | 28.23 | 4 | 267.9 | 99.5 | 40.5 | 31.7 |
| 3 1 −1 | 3.1434 | 28.37 | 4 | 268.5 | 98.9 | 39.6 | 30.1 |
| 3 1 0 | 2.9212 | 30.58 | 4 | 68.5 | 5.5 | 4.7 | 0.4 |
| 2 4 0 | 2.8549 | 31.31 | 4 | 300.0 | 100.0 | 30.1 | 14.4 |
| 1 5 0 | 2.8172 | 31.74 | 4 | 104.6 | 11.8 | 10.6 | 1.8 |
| 0 4 1 | 2.7630 | 32.38 | 4 | 56.1 | 3.3 | 9.5 | 1.3 |
| 2 4 −1 | 2.7577 | 32.44 | 4 | 45.8 | 2.2 | 6.9 | 0.7 |
| 1 3 1 | 2.7065 | 33.07 | 4 | 74.8 | 5.5 | 6.8 | 0.7 |
| 3 3 −1 | 2.6966 | 33.20 | 4 | 86.1 | 7.3 | 9.2 | 1.2 |
| 3 3 0 | 2.5524 | 35.13 | 4 | 68.8 | 4.1 | 5.8 | 0.4 |
| 2 0 1 | 2.5158 | 35.66 | 2 | 73.3 | 2.3 | 5.7 | 0.2 |
| 4 0 −1 | 2.5039 | 35.83 | 2 | 72.1 | 2.2 | 9.9 | 0.6 |
| 1 5 −1 | 2.5033 | 35.84 | 4 | 302.1 | 75.6 | 3.6 | 0.2 |
| 0 6 0 | 2.4738 | 36.29 | 2 | 72.0 | 2.1 | 4.0 | 0.1 |
| 2 2 1 | 2.3826 | 37.72 | 4 | 95.8 | 6.8 | 13.7 | 2.1 |
| 4 2 −1 | 2.3725 | 37.89 | 4 | 81.5 | 4.9 | 3.9 | 0.2 |
| 2 0 −2 | 2.3288 | 38.63 | 2 | 281.5 | 27.8 | 25.5 | 3.5 |
| 4 0 0 | 2.2346 | 40.33 | 2 | 242.5 | 18.8 | 59.7 | 17.8 |
| 2 2 −2 | 2.2220 | 40.57 | 4 | 59.5 | 2.2 | 8.3 | 0.7 |
| 1 5 1 | 2.1867 | 41.25 | 4 | 114.5 | 8.0 | 97.1 | 90.5 |
| 3 5 −1 | 2.1814 | 41.36 | 4 | 64.5 | 2.5 | 102.3 | 100.0 |
| 2 6 0 | 2.1643 | 41.70 | 4 | 162.3 | 15.6 | 16.2 | 2.5 |
| 4 2 0 | 2.1397 | 42.20 | 4 | 54.4 | 1.7 | 11.9 | 1.3 |
| 3 5 0 | 2.1029 | 42.98 | 4 | 70.6 | 2.8 | 12.0 | 1.3 |
| 2 4 1 | 2.0823 | 43.42 | 4 | 73.7 | 2.9 | 2.8 | 0.1 |
| 4 4 −1 | 2.0756 | 43.57 | 4 | 79.7 | 3.4 | 10.8 | 1.0 |
| 0 0 2 | 2.0697 | 43.70 | 2 | 49.3 | 0.6 | 85.4 | 31.7 |
| 1 7 0 | 2.0631 | 43.85 | 4 | 76.8 | 3.1 | 3.3 | 0.1 |
| 4 0 −2 | 2.0608 | 43.90 | 2 | 95.1 | 2.4 | 79.8 | 27.4 |
| 1 3 −2 | 2.0530 | 44.07 | 4 | 70.2 | 2.6 | 3.9 | 0.1 |
| 3 3 −2 | 2.0487 | 44.17 | 4 | 48.4 | 1.2 | 4.1 | 0.1 |
| 3 1 1 | 2.0004 | 45.30 | 4 | 30.2 | 0.4 | 22.2 | 4.0 |
| 0 2 2 | 1.9936 | 45.46 | 4 | 70.7 | 2.4 | 2.4 | 0.0 |
| 5 1 −1 | 1.9924 | 45.49 | 4 | 67.8 | 2.2 | 20.9 | 3.5 |
| 4 2 −2 | 1.9857 | 45.65 | 4 | 73.4 | 2.6 | 2.2 | 0.0 |
| 1 7 −1 | 1.9298 | 47.05 | 4 | 42.2 | 0.8 | 11.6 | 1.0 |
| 3 3 1 | 1.8692 | 48.67 | 4 | 103.2 | 4.5 | 14.6 | 1.5 |
| 5 3 −1 | 1.8627 | 48.86 | 4 | 101.4 | 4.3 | 11.5 | 1.0 |
| 0 8 0 | 1.8553 | 49.06 | 2 | 151.1 | 4.7 | 14.9 | 0.8 |
| 1 1 2 | 1.8255 | 49.92 | 4 | 68.1 | 1.8 | 4.6 | 0.1 |
| 0 4 2 | 1.8075 | 50.45 | 4 | 271.8 | 28.5 | 48.5 | 16.0 |
| 4 4 −2 | 1.8016 | 50.63 | 4 | 274.1 | 28.7 | 48.0 | 15.5 |
| 1 5 −2 | 1.7964 | 50.78 | 4 | 79.6 | 2.4 | 5.5 | 0.2 |
| 3 5 −2 | 1.7935 | 50.87 | 4 | 97.4 | 3.6 | 14.7 | 1.5 |
| 1 7 1 | 1.7731 | 51.50 | 4 | 83.5 | 2.6 | 11.4 | 0.8 |
| 3 7 −1 | 1.7703 | 51.59 | 4 | 75.5 | 2.1 | 14.7 | 1.4 |
| 2 6 1 | 1.7639 | 51.79 | 4 | 68.9 | 1.7 | 6.4 | 0.3 |
| 4 6 −1 | 1.7598 | 51.92 | 4 | 57.3 | 1.2 | 7.4 | 0.4 |
| 3 7 0 | 1.7276 | 52.96 | 4 | 90.0 | 2.8 | 19.2 | 2.3 |
| 1 3 2 | 1.7242 | 53.07 | 4 | 73.9 | 1.9 | 17.8 | 2.0 |
| 5 3 −2 | 1.7165 | 53.33 | 4 | 75.2 | 1.9 | 22.5 | 3.1 |
| 2 8 0 | 1.7135 | 53.43 | 4 | 83.1 | 2.3 | 10.8 | 0.7 |
| 2 6 −2 | 1.6957 | 54.04 | 4 | 68.6 | 1.6 | 5.3 | 0.2 |
| 2 8 −1 | 1.6918 | 54.17 | 4 | 31.5 | 0.3 | 16.1 | 1.6 |
| 5 3 0 | 1.6813 | 54.54 | 4 | 79.3 | 2.0 | 9.2 | 0.5 |
| 4 0 1 | 1.6719 | 54.87 | 2 | 111.2 | 2.0 | 11.9 | 0.4 |
| 3 5 1 | 1.6694 | 54.96 | 4 | 319.7 | 32.4 | 90.0 | 47.8 |
| 6 0 −1 | 1.6661 | 55.08 | 2 | 112.0 | 2.0 | 6.8 | 0.1 |
| 5 5 −1 | 1.6647 | 55.13 | 4 | 322.0 | 32.6 | 88.7 | 46.2 |
| 4 6 0 | 1.6582 | 55.36 | 4 | 64.3 | 1.3 | 6.2 | 0.2 |
| 4 2 1 | 1.6310 | 56.37 | 4 | 97.8 | 2.9 | 7.5 | 0.3 |
| 6 2 −1 | 1.6256 | 56.57 | 4 | 86.7 | 2.2 | 7.8 | 0.3 |
| 1 9 0 | 1.6218 | 56.71 | 4 | 69.7 | 1.4 | 14.7 | 1.2 |
| 2 0 2 | 1.6166 | 56.91 | 2 | 339.7 | 16.9 | 114.8 | 36.8 |
| 6 0 −2 | 1.6082 | 57.24 | 2 | 348.9 | 17.6 | 118.6 | 38.9 |
| 0 6 2 | 1.5874 | 58.06 | 4 | 158.8 | 7.1 | 41.5 | 9.3 |
| 4 6 −2 | 1.5834 | 58.22 | 4 | 154.4 | 6.6 | 31.8 | 5.5 |
| 6 2 −2 | 1.5717 | 58.69 | 4 | 55.5 | 0.8 | 14.2 | 1.1 |
| 1 5 2 | 1.5636 | 59.03 | 4 | 66.1 | 1.2 | 12.9 | 0.9 |
| 5 5 −2 | 1.5579 | 59.27 | 4 | 63.4 | 1.1 | 19.7 | 2.0 |
| 1 7 −2 | 1.5452 | 59.80 | 4 | 80.8 | 1.7 | 7.9 | 0.3 |
| 3 7 −2 | 1.5434 | 59.88 | 4 | 86.6 | 2.0 | 26.6 | 3.7 |
| 5 5 0 | 1.5314 | 60.40 | 4 | 109.2 | 3.1 | 11.4 | 0.7 |
| 2 2 −3 | 1.4994 | 61.83 | 4 | 85.7 | 1.8 | 14.1 | 1.0 |
| 4 8 −1 | 1.4907 | 62.23 | 4 | 43.5 | 0.5 | 17.1 | 1.4 |
| 0 10 0 | 1.4843 | 62.53 | 2 | 309.9 | 11.4 | 144.7 | 50.7 |
| 2 4 2 | 1.4821 | 62.63 | 4 | 47.8 | 0.5 | 20.5 | 2.0 |
| 3 3 −3 | 1.4813 | 62.67 | 4 | 99.1 | 2.3 | 13.7 | 0.9 |
| 1 9 1 | 1.4691 | 63.25 | 4 | 272.8 | 17.2 | 52.5 | 13.1 |
| 3 9 −1 | 1.4675 | 63.32 | 4 | 268.2 | 16.6 | 42.7 | 8.7 |
| 1 1 −3 | 1.4618 | 63.60 | 4 | 188.1 | 8.1 | 18.0 | 1.5 |
| 5 1 −3 | 1.4571 | 63.83 | 4 | 199.3 | 9.0 | 30.1 | 4.3 |
| 2 8 −2 | 1.4511 | 64.12 | 4 | 149.8 | 5.0 | 29.3 | 4.0 |
| 3 9 0 | 1.4429 | 64.53 | 4 | 90.2 | 1.8 | 16.1 | 1.2 |
| 4 8 0 | 1.4274 | 65.32 | 4 | 148.4 | 4.7 | 35.9 | 5.9 |
| 5 1 1 | 1.4146 | 65.99 | 4 | 176.9 | 6.6 | 18.9 | 1.6 |
| 7 1 −1 | 1.4104 | 66.21 | 4 | 184.1 | 7.1 | 24.6 | 2.7 |
| 0 10 1 | 1.3972 | 66.92 | 4 | 82.3 | 1.4 | 18.6 | 1.5 |
| 2 10 −1 | 1.3965 | 66.95 | 4 | 80.3 | 1.3 | 13.8 | 0.8 |
| 1 7 2 | 1.3895 | 67.34 | 4 | 78.4 | 1.2 | 13.5 | 0.8 |
| 5 7 −2 | 1.3855 | 67.56 | 4 | 80.5 | 1.3 | 23.3 | 2.3 |
| 6 4 0 | 1.3825 | 67.72 | 4 | 242.2 | 11.7 | 69.0 | 20.6 |
| 0 8 2 | 1.3815 | 67.78 | 4 | 74.8 | 1.1 | 11.2 | 0.5 |
| 0 0 3 | 1.3798 | 67.87 | 2 | 75.5 | 0.6 | 29.7 | 1.9 |
| 3 5 −3 | 1.3757 | 68.10 | 4 | 324.5 | 20.8 | 145.2 | 90.5 |
| 5 7 0 | 1.3667 | 68.61 | 4 | 103.0 | 2.1 | 32.5 | 4.5 |
| 3 3 2 | 1.3663 | 68.63 | 4 | 85.6 | 1.4 | 13.6 | 0.8 |
| 0 2 3 | 1.3565 | 69.20 | 4 | 83.2 | 1.3 | 19.0 | 1.5 |
| 2 6 2 | 1.3533 | 69.39 | 4 | 61.5 | 0.7 | 17.2 | 1.2 |

## Limits

Texture, absorption, anomalous scattering and diffuse scattering are left out. Each ordering is periodic, so lines that come only from its order would be weaker, broader or absent in a disordered sample. The neutron pattern is the nuclei's alone, with no magnetic lines. No separate long-range electric term is added to the phonons, so the splitting of longitudinal from transverse optical modes is missing at Γ and rough near it.
